# Inelastic neutron scattering: K2Tl2Ag2Sn9Au3Cl27, polymorph S2

The nominal charges in K2Tl2Ag2Sn9Au3Cl27 are K +1, Tl +1, Ag +1, Sn +2, Au +1 and Cl -1.

The phonons here are calculated in the learned interatomic potential that was used for the structure search.

A neutron that creates a phonon loses that phonon's energy, so the scattering at each momentum transfer Q maps the spectrum. For one mode of angular frequency ω and eigenvector e, the strength is |Σ b·exp(−Q·U·Q/2)·(Q·e)/√m|²·(n + 1)·ħ/(2ω). Σ runs over the primitive cell's N atoms, b is the natural element's coherent scattering length in pymatgen's table, U the atom's mean square displacement, m its mass and n the mode's occupation. The dynamical matrix is taken at Q with the atoms' positions in its phases, so e already holds the phase factor through which the atoms interfere. S(Q, E) is the sum of the strengths in an energy bin, averaged over the directions of Q, and divided by N and by the bin's width. Modes under 0.1 THz are left out.

## Polymorph S2

The phonons are the learned potential's, from a supercell of 1485 atoms. In each of 40 shells of Q, 0.25 1/Å thick, 100 vectors were drawn at random. The table gives S(Q, E) in thousandths of fm² per meV and atom, averaged over ranges of Q in 1/Å. Empty rows are skipped. Below the optical modes the scattering comes from few of the vectors, and is the least sure. Warming fills the low modes, but its thermal factor also weakens every one-phonon line, so the warm spectrum can lie under the cold one at high energies.

| Energy (meV) | 20 K, Q 0 to 2 | 20 K, Q 2 to 4 | 20 K, Q 4 to 6 | 20 K, Q 6 to 8 | 20 K, Q 8 to 10 | 300 K, Q 2 to 10 |
| --- | --- | --- | --- | --- | --- | --- |
| 0.0 to 1.2 | 5.5 | 99.1 | 187.6 | 267.8 | 450.8 | 676.5 |
| 1.2 to 2.3 | 26.5 | 354.0 | 843.0 | 1305.3 | 1866.4 | 1888.0 |
| 2.3 to 3.5 | 28.8 | 329.6 | 790.5 | 1301.7 | 1824.9 | 1425.7 |
| 3.5 to 4.6 | 22.3 | 234.6 | 555.9 | 936.6 | 1243.9 | 851.3 |
| 4.6 to 5.8 | 21.3 | 199.8 | 469.6 | 783.9 | 1112.8 | 622.5 |
| 5.8 to 7.0 | 23.5 | 195.0 | 483.3 | 784.9 | 1073.9 | 528.9 |
| 7.0 to 8.1 | 21.1 | 176.7 | 421.2 | 692.5 | 941.1 | 417.8 |
| 8.1 to 9.3 | 19.7 | 155.2 | 360.4 | 606.7 | 828.6 | 323.7 |
| 9.3 to 10.5 | 18.0 | 136.5 | 340.2 | 552.8 | 767.0 | 266.3 |
| 10.5 to 11.6 | 13.3 | 98.8 | 245.6 | 402.4 | 549.2 | 183.1 |
| 11.6 to 12.8 | 16.0 | 110.4 | 275.4 | 443.3 | 588.4 | 185.9 |
| 12.8 to 13.9 | 13.2 | 93.7 | 225.7 | 389.5 | 513.7 | 153.7 |
| 13.9 to 15.1 | 12.8 | 86.5 | 205.7 | 349.7 | 472.4 | 120.9 |
| 15.1 to 16.3 | 12.0 | 75.2 | 184.1 | 316.6 | 418.8 | 108.6 |
| 16.3 to 17.4 | 13.4 | 83.1 | 200.3 | 338.5 | 460.0 | 109.9 |
| 17.4 to 18.6 | 8.4 | 50.9 | 122.6 | 213.7 | 288.0 | 65.0 |
| 18.6 to 19.7 | 7.7 | 47.4 | 110.3 | 190.8 | 274.1 | 62.6 |
| 19.7 to 20.9 | 5.0 | 29.8 | 76.3 | 123.3 | 180.5 | 39.3 |
| 20.9 to 22.1 | 6.2 | 40.5 | 93.4 | 159.8 | 220.6 | 48.7 |
| 22.1 to 23.2 | 4.6 | 29.0 | 68.4 | 121.0 | 169.3 | 34.8 |
| 23.2 to 24.4 | 4.3 | 26.0 | 66.2 | 110.0 | 153.5 | 30.3 |
| 24.4 to 25.6 | 1.9 | 9.6 | 25.1 | 41.3 | 59.6 | 11.8 |
| 26.7 to 27.9 | 1.6 | 9.3 | 24.6 | 41.7 | 61.5 | 13.0 |
| 29.0 to 30.2 | 1.0 | 5.7 | 14.7 | 27.2 | 36.2 | 7.5 |
| 30.2 to 31.4 | 0.5 | 2.7 | 6.6 | 10.5 | 16.0 | 3.3 |
| 31.4 to 32.5 | 1.4 | 7.7 | 19.9 | 32.3 | 49.0 | 9.4 |
| 32.5 to 33.7 | 1.2 | 7.1 | 17.6 | 33.4 | 47.1 | 10.4 |
| 33.7 to 34.8 | 1.2 | 6.9 | 17.6 | 32.8 | 45.8 | 8.7 |
| 34.8 to 36.0 | 3.1 | 15.3 | 41.7 | 73.2 | 99.4 | 17.2 |
| 36.0 to 37.2 | 3.8 | 20.2 | 55.3 | 91.2 | 133.6 | 23.2 |
| 37.2 to 38.3 | 4.9 | 27.4 | 72.3 | 134.0 | 169.5 | 30.3 |
| 38.3 to 39.5 | 2.8 | 14.6 | 40.5 | 68.9 | 101.2 | 16.2 |
| 39.5 to 40.7 | 2.3 | 11.8 | 30.9 | 52.4 | 72.5 | 11.8 |
| 40.7 to 41.8 | 2.2 | 9.9 | 26.1 | 47.2 | 63.5 | 10.4 |
| 41.8 to 43.0 | 2.5 | 12.2 | 32.0 | 55.5 | 74.2 | 12.0 |
| 43.0 to 44.1 | 1.2 | 6.1 | 15.9 | 27.5 | 36.9 | 6.0 |
| 44.1 to 45.3 | 1.1 | 5.1 | 13.8 | 23.6 | 31.2 | 5.3 |

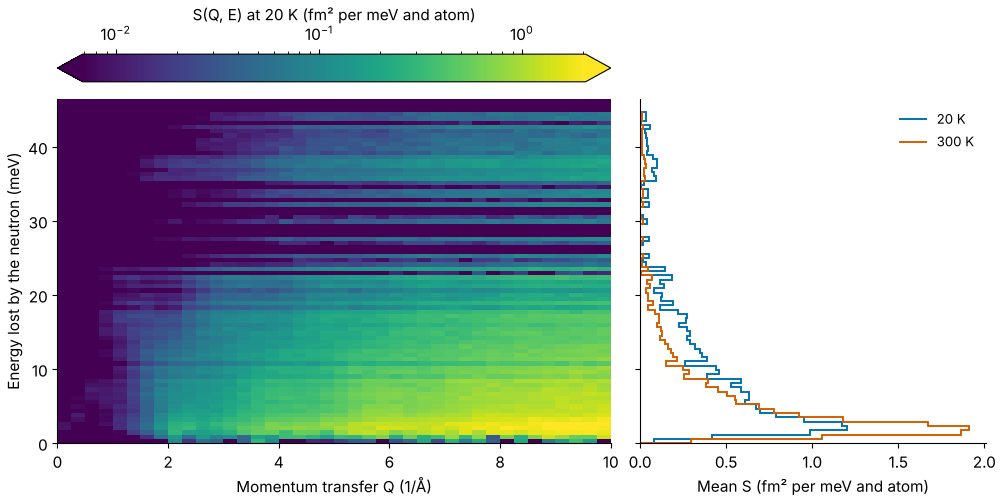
The coherent one-phonon scattering by a powder of S2 at 20 K (left, on a logarithmic scale), and its mean over Q from 2 to 10 1/Å at two temperatures (right). The speckle comes from sampling 100 vectors in each shell of Q.

These are the peaks of the mean spectrum at 20 K. A peak is a bin, 0.58 meV wide, that stands over three combined standard errors above the dip between it and any higher one. The search starts after the first bin that lies wholly above 0.1 THz, and at most the ten highest are listed.

| Energy (meV) | THz | S (fm² per meV and atom) | Standard error of S over ten batches of directions |
| --- | --- | --- | --- |
| 2.0 | 0.49 | 1.1992 | ±0.0146 |
| 8.4 | 2.04 | 0.5873 | ±0.0057 |
| 9.6 | 2.32 | 0.4583 | ±0.0032 |
| 11.3 | 2.74 | 0.3869 | ±0.0033 |
| 14.8 | 3.58 | 0.2871 | ±0.0025 |
| 17.1 | 4.14 | 0.2753 | ±0.0035 |
| 18.9 | 4.56 | 0.1926 | ±0.0030 |
| 21.2 | 5.13 | 0.1410 | ±0.0016 |
| 22.4 | 5.41 | 0.1863 | ±0.0014 |
| 23.5 | 5.69 | 0.1459 | ±0.0016 |

## Limits

As a test, six supercells were drawn from the harmonic phonons' own distribution of displacements, with zero-point motion. This is the rms force that the harmonic constants miss in them, as a share of the whole, at the first of 100, 300 and 600 K where it passes 40%. The test's supercell is smaller than the phonons', and has harmonic constants of its own. A large share need not shift an element's mean frequency much.

| T (K) | All atoms of S2 | Cl | K | Ag | Sn | Au | Tl |
| --- | --- | --- | --- | --- | --- | --- | --- |
| 100 | 25% | 26% | 31% | 61% | 21% | 19% | 34% |
| 300 | 46% | 49% | 52% | 78% | 36% | 32% | 53% |

The bars cover the sampling alone. Incoherent scattering, absorption, scattering by several phonons and the modes' widths are left out, as is which Q and E an instrument can reach. In S2 46% of the rms force at 300 K isn't harmonic, so its values at that temperature and above are rough. For Ag in S2 61% of the rms force isn't harmonic at 100 K, so that element's motion is rough from there. No separate long-range electric term is added to the phonons, so the splitting of longitudinal from transverse optical modes is missing at Γ and rough near it.
